# Charges and bonding: Sc5Sb2H21, polymorph S11

The nominal charges in Sc5Sb2H21 are Sc +3, Sb +3 and H -1.

It is one ordered structure, in space group P1.

Bader's analysis divides space at the surfaces across which the electron density has no gradient, so that each nucleus has a basin. The basins were found in the density of all electrons, rebuilt from the projector-augmented waves, with the weights of Yu and Trinkle in critic2. The smooth valence density was then added up in them, since a grid can't resolve the cusps at the nuclei.

The cell has 56 atoms, and these vectors in Å, which fix the axes x, y and z and all fractional coordinates: a₁ = (5.9518, -0.0001, -0.0212); a₂ = (-0.0019, 6.5513, 0.0034); a₃ = (-0.6399, -1.6883, 16.7833). The density is that of r²SCAN+rVV10 in VASP at 600 eV, on a 6×5×2 mesh of k-points, and is tabulated on a grid of 90×96×250 points.

```
       N       E                     dE             d eps       ncg     rms          rms(c)
DAV:   1    -0.402488449104E+03   -0.40249E+03   -0.12474E+01 19792   0.616E+01    0.359E+00
DAV:   2    -0.401318991170E+03    0.11695E+01   -0.59340E+00 19136   0.225E+01    0.283E+00
DAV:   3    -0.400979100998E+03    0.33989E+00   -0.16923E+00 20184   0.159E+01    0.906E-01
DAV:   4    -0.400978691052E+03    0.40995E-03   -0.65094E-01 20144   0.881E+00    0.779E-01
DAV:   5    -0.400965235111E+03    0.13456E-01   -0.15349E-01 20200   0.543E+00    0.367E-01
DAV:   6    -0.400966192207E+03   -0.95710E-03   -0.23709E-02 20224   0.334E+00    0.223E-01
DAV:   7    -0.400966930128E+03   -0.73792E-03   -0.10037E-02 20224   0.137E+00    0.115E-01
DAV:   8    -0.400966203368E+03    0.72676E-03   -0.58417E-03 19488   0.141E+00    0.489E-02
DAV:   9    -0.400966323007E+03   -0.11964E-03   -0.19669E-03 18432   0.362E-01    0.358E-02
DAV:  10    -0.400966327669E+03   -0.46613E-05   -0.47408E-04 16288   0.295E-01    0.188E-02
DAV:  11    -0.400966334554E+03   -0.68852E-05   -0.17757E-04 12512   0.167E-01    0.703E-03
DAV:  12    -0.400966347667E+03   -0.13113E-04   -0.51775E-05 10888   0.801E-02
   1 F= -.40096635E+03 E0= -.40094796E+03  d E =-.367831E-01
```

This is critic2's table, with the atoms in order of atomic number. Volumes are in bohr³, each of 0.14818 Å³. The last column has the valence electrons in each basin, and the columns cp, ncp and mult, which label the sites, aren't used. Nor are Pop and Lap, the sums of the whole density and its Laplacian, which the cusps spoil.

```
* Integrated atomic properties
# Integrable properties 1 to 4
# Id   cp   ncp   Name  Z   mult     Volume            Pop             Lap          electrons
  1    1    1      H    1   --   5.74416593E+01  1.01393691E+00  8.67564187E-02  1.01397150E+00
  2    2    2      H    1   --   9.49878231E+01  1.63315011E+00 -1.03838173E-02  1.63315958E+00
  3    3    3      H    1   --   8.99617006E+01  1.63072173E+00  1.13175334E-02  1.63071959E+00
  4    4    4      H    1   --   8.49283917E+01  1.00479105E+00 -1.99290721E-03  1.00475058E+00
  5    5    5      H    1   --   4.43529302E+01  1.63447490E+00  1.67410543E-02  1.63447075E+00
  6    6    6      H    1   --   8.72502757E+01  1.00679795E+00 -7.07019225E-03  1.00677243E+00
  7    7    7      H    1   --   5.09110690E+01  1.65997561E+00  1.27789677E-02  1.65997062E+00
  8    8    8      H    1   --   4.46260190E+01  1.63990342E+00  7.41607945E-02  1.63988959E+00
  9    9    9      H    1   --   1.01374227E+02  1.00013858E+00 -3.11031102E-03  1.00007670E+00
  10   10   10     H    1   --   6.79858782E+01  1.40427349E+00 -1.19773885E-01  1.40394232E+00
  11   11   11     H    1   --   4.10796840E+01  1.61974813E+00  3.54579828E-01  1.61973760E+00
  12   12   12     H    1   --   4.73324351E+01  1.62318308E+00 -7.67532299E-02  1.62319922E+00
  13   13   13     H    1   --   7.83467419E+01  1.00356711E+00  7.32625931E-03  1.00358220E+00
  14   14   14     H    1   --   8.28771682E+01  9.93835035E-01 -2.31632618E-01  9.93779805E-01
  15   15   15     H    1   --   5.64541765E+01  1.62977923E+00  2.87122757E-01  1.62974757E+00
  16   16   16     H    1   --   4.57868776E+01  1.64052497E+00  3.54742272E-01  1.64049628E+00
  17   17   17     H    1   --   4.42927914E+01  1.63475969E+00 -1.12921065E+00  1.63472971E+00
  18   18   18     H    1   --   4.46571734E+01  1.64011060E+00  4.48203563E-02  1.64009655E+00
  19   19   19     H    1   --   9.21524333E+01  1.02531855E+00 -3.39256158E-02  1.02525749E+00
  20   20   20     H    1   --   4.45344084E+01  1.63552720E+00 -5.44826091E-01  1.63548767E+00
  21   21   21     H    1   --   5.74337071E+01  1.00296888E+00  1.93397769E-01  1.00297571E+00
  22   22   22     H    1   --   6.21519158E+01  1.01007789E+00  1.04113436E-02  1.01008175E+00
  23   23   23     H    1   --   5.85820234E+01  1.63066323E+00  1.29532236E-03  1.63066522E+00
  24   24   24     H    1   --   5.68030986E+01  1.62991733E+00 -8.97750628E-02  1.62992534E+00
  25   25   25     H    1   --   7.03917170E+01  9.87024605E-01 -3.07677173E-03  9.86937044E-01
  26   26   26     H    1   --   4.11519073E+01  1.61878123E+00  4.39355232E-01  1.61876850E+00
  27   27   27     H    1   --   7.54595435E+01  1.00271639E+00  5.33860625E-01  1.00271865E+00
  28   28   28     H    1   --   6.87946271E+01  1.62755876E+00 -1.28353892E-01  1.62755113E+00
  29   29   29     H    1   --   7.84311653E+01  1.00626989E+00  1.53033878E-01  1.00629432E+00
  30   30   30     H    1   --   6.66624120E+01  1.02588996E+00  1.17369283E-02  1.02596997E+00
  31   31   31     H    1   --   6.86053014E+01  1.40343796E+00 -6.27841363E-01  1.40310479E+00
  32   32   32     H    1   --   4.43543108E+01  1.63348778E+00  2.09777069E-02  1.63348859E+00
  33   33   33     H    1   --   6.00851730E+01  1.63083982E+00  1.16612617E-01  1.63083683E+00
  34   34   34     H    1   --   7.93408312E+01  9.87424148E-01 -3.35760320E-02  9.87382894E-01
  35   35   35     H    1   --   8.39823527E+01  1.01188464E+00  7.41373998E-04  1.01185781E+00
  36   36   36     H    1   --   4.73996672E+01  1.62316561E+00 -6.09792075E-02  1.62318029E+00
  37   37   37     H    1   --   4.57530603E+01  1.64180448E+00  7.45222337E-01  1.64177459E+00
  38   38   38     H    1   --   5.08674368E+01  1.65980985E+00  1.64387133E-02  1.65980718E+00
  39   39   39     H    1   --   6.92418736E+01  1.62768845E+00 -2.12494578E-02  1.62768376E+00
  40   40   40     H    1   --   8.92451224E+01  1.00800266E+00  1.83103843E-02  1.00791246E+00
  41   41   41     H    1   --   8.24348874E+01  1.00725041E+00  2.27900282E-03  1.00722823E+00
  42   42   42     H    1   --   5.82287167E+01  1.00725826E+00  9.34948775E-03  1.00728314E+00
  43   43   43     Sc   21  --   7.01519644E+01  1.86189593E+01  2.21870719E-02  9.31674490E+00
  44   44   44     Sc   21  --   7.12249676E+01  1.87435733E+01 -4.67529998E-01  9.28106398E+00
  45   45   45     Sc   21  --   7.08739336E+01  1.86397969E+01  8.37852301E-02  9.23107950E+00
  46   46   46     Sc   21  --   7.11979436E+01  1.84431144E+01  9.65671849E-02  9.29170253E+00
  47   47   47     Sc   21  --   7.13467832E+01  1.86937536E+01 -4.16940534E-01  9.28768424E+00
  48   48   48     Sc   21  --   7.00265001E+01  1.86401551E+01 -2.70221971E-02  9.31875040E+00
  49   49   49     Sc   21  --   7.11626863E+01  1.87752208E+01 -4.01306495E-01  9.28179125E+00
  50   50   50     Sc   21  --   7.05088853E+01  1.84777194E+01  1.65138848E-01  9.22717725E+00
  51   51   51     Sc   21  --   7.11567618E+01  1.84773318E+01  1.67860732E-01  9.29171159E+00
  52   52   52     Sc   21  --   7.14494811E+01  1.86660848E+01 -2.53704268E-01  9.28689392E+00
  53   53   53     Sb   51  --   2.74741744E+02  4.90705421E+01 -4.83332286E-01  1.51102182E+01
  54   54   54     Sb   51  --   2.24265499E+02  5.71063983E+01  1.05820953E+00  1.60548797E+01
  55   55   55     Sb   51  --   2.66729588E+02  4.88359262E+01  2.38848791E-01  1.51073614E+01
  56   56   56     Sb   51  --   2.24316949E+02  6.70079153E+01 -1.82599467E-01  1.60556755E+01
------------------------------------------------------------------------------------------------
  Sum                            4.41588840E+03  4.65054931E+02 -6.47451537E-12  2.12000000E+02
```

critic2 took 6.9 s, reading the grids included, with 16 threads (AMD EPYC).

The basins hold 212.000 of the cell's 212 valence electrons, and fill 654.37 of its 654.37 Å³. An atom's charge is the valence count that the calculation gives it, less the electrons N in its basin. Its radius is that of a sphere of the basin's volume.

| Site | Atoms | Fractional position | Valence | N | Charge (e) | Volume (Å³) | Radius (Å) |
| --- | --- | --- | --- | --- | --- | --- | --- |
| Sc1 | 1 | 0.818 0.199 0.198 | 11 | 9.317 | +1.683 | 10.40 | 1.35 |
| Sc2 | 1 | 0.320 0.950 0.202 | 11 | 9.281 | +1.719 | 10.55 | 1.36 |
| Sc3 | 1 | 0.799 0.287 0.537 | 11 | 9.231 | +1.769 | 10.50 | 1.36 |
| Sc4 | 1 | 0.742 0.994 0.370 | 11 | 9.292 | +1.708 | 10.55 | 1.36 |
| Sc5 | 1 | 0.293 0.531 0.514 | 11 | 9.288 | +1.712 | 10.57 | 1.36 |
| Sc6 | 1 | 0.818 0.699 0.198 | 11 | 9.319 | +1.681 | 10.38 | 1.35 |
| Sc7 | 1 | 0.320 0.450 0.202 | 11 | 9.282 | +1.718 | 10.55 | 1.36 |
| Sc8 | 1 | 0.799 0.787 0.538 | 11 | 9.227 | +1.773 | 10.45 | 1.36 |
| Sc9 | 1 | 0.742 0.494 0.370 | 11 | 9.292 | +1.708 | 10.54 | 1.36 |
| Sc10 | 1 | 0.294 0.031 0.514 | 11 | 9.287 | +1.713 | 10.59 | 1.36 |
| Sb1 | 1 | 0.660 0.909 0.050 | 15 | 15.110 | -0.110 | 40.71 | 2.13 |
| Sb2 | 1 | 0.301 0.241 0.359 | 15 | 16.055 | -1.055 | 33.23 | 1.99 |
| Sb3 | 1 | 0.660 0.412 0.051 | 15 | 15.107 | -0.107 | 39.53 | 2.11 |
| Sb4 | 1 | 0.301 0.740 0.359 | 15 | 16.056 | -1.056 | 33.24 | 1.99 |
| H1 | 1 | 0.371 0.568 0.649 | 1 | 1.014 | -0.014 | 8.51 | 1.27 |
| H2 | 1 | 0.809 0.056 0.608 | 1 | 1.633 | -0.633 | 14.08 | 1.50 |
| H3 | 1 | 0.809 0.553 0.607 | 1 | 1.631 | -0.631 | 13.33 | 1.47 |
| H4 | 1 | 0.949 0.300 0.742 | 1 | 1.005 | -0.005 | 12.59 | 1.44 |
| H5 | 1 | 0.620 0.023 0.484 | 1 | 1.635 | -0.635 | 6.57 | 1.16 |
| H6 | 1 | 0.083 0.857 0.775 | 1 | 1.007 | -0.007 | 12.93 | 1.46 |
| H7 | 1 | 0.995 0.956 0.225 | 1 | 1.660 | -0.660 | 7.54 | 1.22 |
| H8 | 1 | 0.649 0.462 0.248 | 1 | 1.640 | -0.640 | 6.61 | 1.16 |
| H9 | 1 | 0.001 0.367 0.776 | 1 | 1.000 | 0.000 | 15.02 | 1.53 |
| H10 | 1 | 0.374 0.422 0.074 | 1 | 1.404 | -0.404 | 10.07 | 1.34 |
| H11 | 1 | 0.796 0.258 0.426 | 1 | 1.620 | -0.620 | 6.09 | 1.13 |
| H12 | 1 | 0.961 0.523 0.485 | 1 | 1.623 | -0.623 | 7.01 | 1.19 |
| H13 | 1 | 0.583 0.071 0.866 | 1 | 1.004 | -0.004 | 11.61 | 1.40 |
| H14 | 1 | 0.190 0.840 0.798 | 1 | 0.994 | +0.006 | 12.28 | 1.43 |
| H15 | 1 | 0.467 0.791 0.556 | 1 | 1.630 | -0.630 | 8.37 | 1.26 |
| H16 | 1 | 0.815 0.229 0.312 | 1 | 1.641 | -0.641 | 6.78 | 1.17 |
| H17 | 1 | 0.487 0.696 0.185 | 1 | 1.635 | -0.635 | 6.56 | 1.16 |
| H18 | 1 | 0.649 0.962 0.247 | 1 | 1.640 | -0.640 | 6.62 | 1.16 |
| H19 | 1 | 0.508 0.564 0.824 | 1 | 1.025 | -0.025 | 13.66 | 1.48 |
| H20 | 1 | 0.487 0.196 0.184 | 1 | 1.635 | -0.635 | 6.60 | 1.16 |
| H21 | 1 | 0.243 0.556 0.649 | 1 | 1.003 | -0.003 | 8.51 | 1.27 |
| H22 | 1 | 0.378 0.064 0.649 | 1 | 1.010 | -0.010 | 9.21 | 1.30 |
| H23 | 1 | 0.134 0.791 0.555 | 1 | 1.631 | -0.631 | 8.68 | 1.27 |
| H24 | 1 | 0.134 0.291 0.555 | 1 | 1.630 | -0.630 | 8.42 | 1.26 |
| H25 | 1 | 0.642 0.844 0.742 | 1 | 0.987 | +0.013 | 10.43 | 1.36 |
| H26 | 1 | 0.796 0.758 0.427 | 1 | 1.619 | -0.619 | 6.10 | 1.13 |
| H27 | 1 | 0.164 0.639 0.960 | 1 | 1.003 | -0.003 | 11.18 | 1.39 |
| H28 | 1 | 0.142 0.688 0.156 | 1 | 1.628 | -0.628 | 10.19 | 1.35 |
| H29 | 1 | 0.171 0.148 0.958 | 1 | 1.006 | -0.006 | 11.62 | 1.41 |
| H30 | 1 | 0.687 0.756 0.716 | 1 | 1.026 | -0.026 | 9.88 | 1.33 |
| H31 | 1 | 0.374 0.920 0.074 | 1 | 1.403 | -0.403 | 10.17 | 1.34 |
| H32 | 1 | 0.620 0.523 0.484 | 1 | 1.633 | -0.633 | 6.57 | 1.16 |
| H33 | 1 | 0.467 0.291 0.555 | 1 | 1.631 | -0.631 | 8.90 | 1.29 |
| H34 | 1 | 0.525 0.535 0.866 | 1 | 0.987 | +0.013 | 11.76 | 1.41 |
| H35 | 1 | 0.044 0.638 0.944 | 1 | 1.012 | -0.012 | 12.44 | 1.44 |
| H36 | 1 | 0.961 0.023 0.485 | 1 | 1.623 | -0.623 | 7.02 | 1.19 |
| H37 | 1 | 0.816 0.729 0.312 | 1 | 1.642 | -0.642 | 6.78 | 1.17 |
| H38 | 1 | 0.995 0.456 0.225 | 1 | 1.660 | -0.660 | 7.54 | 1.22 |
| H39 | 1 | 0.142 0.188 0.155 | 1 | 1.628 | -0.628 | 10.26 | 1.35 |
| H40 | 1 | 0.572 0.142 0.834 | 1 | 1.008 | -0.008 | 13.22 | 1.47 |
| H41 | 1 | 0.053 0.138 0.942 | 1 | 1.007 | -0.007 | 12.22 | 1.43 |
| H42 | 1 | 0.250 0.070 0.650 | 1 | 1.007 | -0.007 | 8.63 | 1.27 |

For an error bar the charges were found again in r²SCAN with lighter settings: 500 eV, a 4×4×2 mesh, a grid of 72×80×200 points and no rVV10.

```
* Integrated atomic properties
# Integrable properties 1 to 4
# Id   cp   ncp   Name  Z   mult     Volume            Pop             Lap          electrons
  1    1    1      H    1   --   5.70108456E+01  1.01190639E+00  1.37140122E-01  1.01198746E+00
  2    2    2      H    1   --   9.45217176E+01  1.63073248E+00 -2.22303235E-01  1.63091113E+00
  3    3    3      H    1   --   8.96276365E+01  1.62860685E+00 -4.67456844E-02  1.62876969E+00
  4    4    4      H    1   --   8.72825608E+01  1.03219311E+00 -4.15292599E-03  1.03202992E+00
  5    5    5      H    1   --   4.42997531E+01  1.63345525E+00  7.68021639E-02  1.63349670E+00
  6    6    6      H    1   --   8.87843384E+01  1.03033877E+00 -3.54163309E-03  1.03002623E+00
  7    7    7      H    1   --   5.08323741E+01  1.65781379E+00  3.19791674E-01  1.65783293E+00
  8    8    8      H    1   --   4.45950755E+01  1.64006283E+00  1.69143942E-01  1.64006152E+00
  9    9    9      H    1   --   9.86644836E+01  9.72251544E-01  4.55967664E-03  9.71624181E-01
  10   10   10     H    1   --   6.78607028E+01  1.39975653E+00  1.43630064E-01  1.39951657E+00
  11   11   11     H    1   --   4.10013488E+01  1.61794041E+00  1.61468482E-01  1.61796334E+00
  12   12   12     H    1   --   4.73128760E+01  1.62371235E+00  2.23506688E-01  1.62370704E+00
  13   13   13     H    1   --   7.74229271E+01  9.92305534E-01 -3.12474247E-02  9.92096346E-01
  14   14   14     H    1   --   8.14541748E+01  9.70282345E-01 -6.08927655E-02  9.69759923E-01
  15   15   15     H    1   --   5.64383567E+01  1.62911958E+00 -1.49759916E-01  1.62923454E+00
  16   16   16     H    1   --   4.56047498E+01  1.63747286E+00 -7.26506316E-03  1.63747002E+00
  17   17   17     H    1   --   4.41810938E+01  1.63276756E+00  1.22816949E-01  1.63275192E+00
  18   18   18     H    1   --   4.46268123E+01  1.64025714E+00  1.55953399E-01  1.64025638E+00
  19   19   19     H    1   --   9.28496425E+01  1.03536978E+00  2.47171223E-03  1.03497494E+00
  20   20   20     H    1   --   4.44106747E+01  1.63352894E+00  5.42222836E-02  1.63352412E+00
  21   21   21     H    1   --   5.73930530E+01  1.00213689E+00  1.82958069E-01  1.00219924E+00
  22   22   22     H    1   --   6.19753287E+01  1.01013703E+00  6.54106704E-02  1.01017175E+00
  23   23   23     H    1   --   5.85903131E+01  1.63002444E+00 -3.45931283E-02  1.63014220E+00
  24   24   24     H    1   --   5.67768724E+01  1.62908861E+00 -3.22611073E-02  1.62919786E+00
  25   25   25     H    1   --   6.96923221E+01  9.76823982E-01  5.54000157E-02  9.76505488E-01
  26   26   26     H    1   --   4.10849799E+01  1.61745053E+00  5.93831900E-02  1.61747637E+00
  27   27   27     H    1   --   7.49283623E+01  9.96465115E-01  3.96685438E-05  9.96433647E-01
  28   28   28     H    1   --   6.85458209E+01  1.62551432E+00 -1.80234877E-01  1.62559252E+00
  29   29   29     H    1   --   7.82236959E+01  9.99339818E-01 -3.79794539E-02  9.99349354E-01
  30   30   30     H    1   --   6.74915619E+01  1.03631062E+00  7.24799640E-02  1.03634804E+00
  31   31   31     H    1   --   6.84979965E+01  1.39909368E+00  1.04113984E-01  1.39888444E+00
  32   32   32     H    1   --   4.43038059E+01  1.63251527E+00  8.67215225E-02  1.63255613E+00
  33   33   33     H    1   --   6.01603800E+01  1.63033395E+00 -1.86588097E-01  1.63045512E+00
  34   34   34     H    1   --   7.88208996E+01  9.77069444E-01  1.74629805E-02  9.76808714E-01
  35   35   35     H    1   --   8.43404697E+01  1.01720321E+00  6.28235488E-03  1.01712633E+00
  36   36   36     H    1   --   4.73795441E+01  1.62364842E+00  1.94745043E-01  1.62365346E+00
  37   37   37     H    1   --   4.55687719E+01  1.63867459E+00 -7.68899435E-02  1.63867565E+00
  38   38   38     H    1   --   5.07894299E+01  1.65765142E+00  3.14489560E-01  1.65766982E+00
  39   39   39     H    1   --   6.89938732E+01  1.62561679E+00 -1.12256941E-01  1.62568925E+00
  40   40   40     H    1   --   9.02138718E+01  1.01907032E+00 -2.68701124E-02  1.01866731E+00
  41   41   41     H    1   --   8.27281947E+01  1.01347385E+00 -2.65699082E-03  1.01341780E+00
  42   42   42     H    1   --   5.79829878E+01  1.00424003E+00  1.19103243E-01  1.00426671E+00
  43   43   43     Sc   21  --   7.02686482E+01  1.91252973E+01 -1.06700560E-02  9.31489559E+00
  44   44   44     Sc   21  --   7.13618030E+01  1.90031658E+01 -3.09998450E-01  9.27790965E+00
  45   45   45     Sc   21  --   7.11634294E+01  1.81218086E+01  7.27364454E-02  9.22541333E+00
  46   46   46     Sc   21  --   7.13930236E+01  1.83005901E+01 -1.81003903E-02  9.29374474E+00
  47   47   47     Sc   21  --   7.14978934E+01  1.88976451E+01 -7.10477442E-01  9.28737468E+00
  48   48   48     Sc   21  --   7.01463787E+01  1.97434353E+01  7.77914041E-02  9.31699160E+00
  49   49   49     Sc   21  --   7.12986986E+01  1.89699360E+01 -2.71856617E-01  9.27871431E+00
  50   50   50     Sc   21  --   7.07069998E+01  1.82110249E+01  1.51100453E-01  9.22071670E+00
  51   51   51     Sc   21  --   7.13510596E+01  1.82423318E+01 -4.28842889E-02  9.29388499E+00
  52   52   52     Sc   21  --   7.16075062E+01  1.88460632E+01 -5.89878502E-01  9.28673860E+00
  53   53   53     Sb   51  --   2.75560855E+02  4.90585128E+01 -9.22741914E-02  1.51385132E+01
  54   54   54     Sb   51  --   2.24383460E+02  5.02309530E+01  4.23498369E-01  1.60598833E+01
  55   55   55     Sb   51  --   2.67441428E+02  5.01788546E+01 -5.36565190E-01  1.51349804E+01
  56   56   56     Sb   51  --   2.24442538E+02  5.06572979E+01  2.23720332E-01  1.60609635E+01
------------------------------------------------------------------------------------------------
  Sum                            4.41588840E+03  4.44398673E+02 -5.27416999E-12  2.12000007E+02
```

critic2 took 5.5 s, reading the grids included, with 16 threads (AMD EPYC).

The error bar is the size of the change in each element's mean. It covers the settings, but neither the functional nor the choice of how to divide space.

| Element | First run (e) | Lighter settings (e) | ± |
| --- | --- | --- | --- |
| Sc | +1.719 | +1.720 | 0.002 |
| Sb | -0.582 | -0.599 | 0.017 |
| H | -0.354 | -0.353 | 0.001 |

Hirshfeld's rule divides space otherwise. It shares the density at each point among the atoms in proportion to their free, neutral densities, and usually gives smaller charges. Here it was applied to the smooth valence density of the first run.

```
* Integrated atomic properties
# Integrable properties 1 to 4
# Id   cp   ncp   Name  Z   mult     Volume            Pop             Lap          electrons
  1    1    1      H    1   --   5.46519162E+01  9.70862431E-01 -2.14460095E-02  9.70622544E-01
  2    2    2      H    1   --   4.83968475E+01  1.15826518E+00 -1.90603207E-01  1.15717910E+00
  3    3    3      H    1   --   4.63021011E+01  1.15597850E+00 -1.88162032E-01  1.15487216E+00
  4    4    4      H    1   --   8.43428253E+01  1.00273680E+00 -2.94065739E-02  1.00271310E+00
  5    5    5      H    1   --   2.61217508E+01  1.13119498E+00 -2.56909898E-03  1.12937360E+00
  6    6    6      H    1   --   8.44304278E+01  1.00050145E+00 -9.61462900E-03  1.00045959E+00
  7    7    7      H    1   --   2.86891756E+01  1.15227770E+00 -2.14935447E-02  1.15038749E+00
  8    8    8      H    1   --   2.62065804E+01  1.13040689E+00 -1.13360124E-02  1.12859521E+00
  9    9    9      H    1   --   9.73136954E+01  9.93453422E-01 -7.08798638E-03  9.93360656E-01
  10   10   10     H    1   --   4.44370535E+01  1.05630788E+00  8.83469401E-02  1.04945179E+00
  11   11   11     H    1   --   2.52634434E+01  1.16320539E+00  1.01722419E-01  1.16078608E+00
  12   12   12     H    1   --   2.74605293E+01  1.12666824E+00 -3.46915892E-02  1.12506192E+00
  13   13   13     H    1   --   8.30144236E+01  1.01445936E+00  9.24477990E-03  1.01439292E+00
  14   14   14     H    1   --   8.43370365E+01  9.98358851E-01  1.91866892E-03  9.98315423E-01
  15   15   15     H    1   --   3.18642895E+01  1.14117140E+00 -6.87602180E-02  1.13959379E+00
  16   16   16     H    1   --   2.69302428E+01  1.15770925E+00  2.76866080E-02  1.15551921E+00
  17   17   17     H    1   --   2.70518365E+01  1.16388753E+00  4.52087049E-02  1.16161645E+00
  18   18   18     H    1   --   2.62146938E+01  1.13042148E+00 -1.14466800E-02  1.12861121E+00
  19   19   19     H    1   --   8.70794187E+01  1.01011753E+00 -9.78509353E-03  1.01001556E+00
  20   20   20     H    1   --   2.71568607E+01  1.16370807E+00  4.30950599E-02  1.16144023E+00
  21   21   21     H    1   --   5.56603972E+01  9.68462058E-01 -1.84775270E-02  9.68217102E-01
  22   22   22     H    1   --   5.81275082E+01  9.69420899E-01 -2.55435753E-02  9.69162958E-01
  23   23   23     H    1   --   3.23503153E+01  1.14444699E+00 -5.23249924E-02  1.14283775E+00
  24   24   24     H    1   --   3.19251985E+01  1.14411231E+00 -4.95807862E-02  1.14250466E+00
  25   25   25     H    1   --   7.10193459E+01  9.96661773E-01 -1.39612434E-02  9.96624233E-01
  26   26   26     H    1   --   2.53095988E+01  1.16253712E+00  9.70845513E-02  1.16013847E+00
  27   27   27     H    1   --   7.74529251E+01  1.01200143E+00  8.12746702E-04  1.01194185E+00
  28   28   28     H    1   --   3.72308500E+01  1.13867617E+00 -1.12100362E-01  1.13730492E+00
  29   29   29     H    1   --   7.95055782E+01  1.01256029E+00  1.36326643E-03  1.01251102E+00
  30   30   30     H    1   --   6.59189477E+01  1.00364641E+00 -3.90230513E-02  1.00362406E+00
  31   31   31     H    1   --   4.49329388E+01  1.05618127E+00  8.87410265E-02  1.04931324E+00
  32   32   32     H    1   --   2.61325579E+01  1.13087419E+00 -3.58856011E-03  1.12906260E+00
  33   33   33     H    1   --   3.29102118E+01  1.14222842E+00 -6.70169872E-02  1.14066336E+00
  34   34   34     H    1   --   8.49342218E+01  1.01512437E+00  1.84862442E-02  1.01506297E+00
  35   35   35     H    1   --   8.44968380E+01  1.01287028E+00 -3.84244346E-03  1.01274011E+00
  36   36   36     H    1   --   2.74915285E+01  1.12667686E+00 -3.52184897E-02  1.12507099E+00
  37   37   37     H    1   --   2.68987836E+01  1.15829978E+00  3.01903358E-02  1.15609407E+00
  38   38   38     H    1   --   2.86759953E+01  1.15209378E+00 -2.18973355E-02  1.15020698E+00
  39   39   39     H    1   --   3.74063503E+01  1.13867538E+00 -1.12990714E-01  1.13731075E+00
  40   40   40     H    1   --   8.75620335E+01  1.00715075E+00 -9.54479501E-03  1.00707095E+00
  41   41   41     H    1   --   8.41260486E+01  1.01193913E+00 -2.66990742E-04  1.01184421E+00
  42   42   42     H    1   --   5.67087224E+01  9.68823821E-01 -2.25915943E-02  9.68594719E-01
  43   43   43     Sc   21  --   1.39824114E+02  2.00712888E+01  4.19385962E-01  1.07660819E+01
  44   44   44     Sc   21  --   1.44420095E+02  2.01836709E+01  5.07840884E-01  1.07171724E+01
  45   45   45     Sc   21  --   1.60868473E+02  2.00829400E+01  2.57206113E-01  1.06782208E+01
  46   46   46     Sc   21  --   1.30017305E+02  1.98551491E+01  4.09638069E-01  1.07003747E+01
  47   47   47     Sc   21  --   1.44095585E+02  2.00927166E+01  4.81197706E-01  1.06843440E+01
  48   48   48     Sc   21  --   1.39315099E+02  2.00926368E+01  4.17972035E-01  1.07681528E+01
  49   49   49     Sc   21  --   1.44174217E+02  2.02156025E+01  5.06905031E-01  1.07181325E+01
  50   50   50     Sc   21  --   1.55289111E+02  1.99210833E+01  2.83508201E-01  1.06745191E+01
  51   51   51     Sc   21  --   1.29914828E+02  1.98897144E+01  4.09095438E-01  1.07007170E+01
  52   52   52     Sc   21  --   1.44657783E+02  2.00645320E+01  4.84001719E-01  1.06830648E+01
  53   53   53     Sb   51  --   2.53039559E+02  4.88388566E+01 -6.10960093E-01  1.48931899E+01
  54   54   54     Sb   51  --   1.69080463E+02  5.59735937E+01 -1.15195072E+00  1.49429517E+01
  55   55   55     Sb   51  --   2.48069340E+02  4.86034382E+01 -6.09654121E-01  1.48896166E+01
  56   56   56     Sb   51  --   1.69080385E+02  6.58745520E+01 -1.16371546E+00  1.49431921E+01
------------------------------------------------------------------------------------------------
  Sum                            4.41588840E+03  4.65054931E+02  1.24241373E-09  2.12000000E+02
```

critic2 took 14.6 s, reading the grids included, with 16 threads (AMD EPYC).

| Element | Valence | Mean N | Hirshfeld charge (e) | Bader charge (e) |
| --- | --- | --- | --- | --- |
| Sc | 11 | 10.709 | +0.291 | +1.719 |
| Sb | 15 | 14.917 | +0.083 | -0.582 |
| H | 1 | 1.077 | -0.077 | -0.354 |

The nominal charges are oxidation states that were assumed with the composition, and not calculated, so they need not be this structure's. Against them the mean Bader charges are Sc +1.72 for +3 (57%), Sb -0.58 for +3 (the opposite sign) and H -0.35 for -1 (35%).

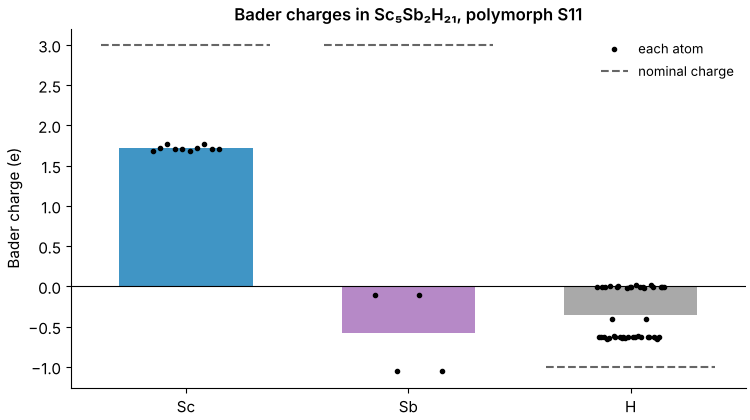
The Bader charge of each atom (dots) and each element's mean (bars), with the assumed nominal charges (dashed).

Neighbours are pairs with no third atom in the sphere that they span, and within 1.2 times either atom's nearest distance, with each distance scaled by the two covalent radii. A contact with under a fifth of the density of the densest one between the same elements is left out, as is one whose line dips twice. Along each pair's straight line the density of all electrons was interpolated, and its least value found. That lies close to the bond critical point of an unbent bond. It is low where closed shells touch, and higher where electrons are shared. Its place divides the distance into two radii.

| Pair | Distance (Å) | In the cell | Least density (e/Å³) | First radius (Å) | Second radius (Å) |
| --- | --- | --- | --- | --- | --- |
| H14–H6 | 0.745 | 1 | 1.839 | 0.37 | 0.37 |
| H19–H34 | 0.745 | 1 | 1.839 | 0.37 | 0.37 |
| H4–H9 | 0.746 | 1 | 1.833 | 0.37 | 0.37 |
| H13–H40 | 0.746 | 1 | 1.837 | 0.37 | 0.37 |
| H25–H30 | 0.746 | 1 | 1.838 | 0.37 | 0.37 |
| H27–H35 | 0.746 | 1 | 1.830 | 0.37 | 0.37 |
| H29–H41 | 0.746 | 1 | 1.831 | 0.37 | 0.37 |
| H22–H42 | 0.760 | 1 | 1.771 | 0.38 | 0.38 |
| H1–H21 | 0.762 | 1 | 1.764 | 0.38 | 0.38 |
| Sb1–H31 | 1.765 | 1 | 0.690 | 1.09 | 0.67 |
| Sb3–H10 | 1.766 | 1 | 0.689 | 1.09 | 0.67 |
| Sc3–H11 | 1.866 | 1 | 0.417 | 1.10 | 0.77 |
| Sc8–H26 | 1.871 | 1 | 0.413 | 1.10 | 0.77 |
| Sc6–H37 | 1.910 | 1 | 0.378 | 1.13 | 0.78 |
| Sc4–H11 | 1.911 | 1 | 0.369 | 1.13 | 0.78 |
| Sc9–H11 | 1.911 | 1 | 0.369 | 1.13 | 0.78 |
| Sc1–H16 | 1.912 | 1 | 0.377 | 1.13 | 0.78 |
| Sc4–H26 | 1.913 | 1 | 0.368 | 1.13 | 0.78 |
| Sc9–H26 | 1.915 | 1 | 0.367 | 1.13 | 0.79 |
| Sc2–H17 | 1.944 | 1 | 0.352 | 1.15 | 0.80 |
| Sc7–H17 | 1.945 | 1 | 0.352 | 1.15 | 0.80 |
| Sc7–H20 | 1.946 | 1 | 0.351 | 1.15 | 0.80 |
| Sc2–H20 | 1.947 | 1 | 0.351 | 1.15 | 0.80 |
| Sc4–H37 | 1.964 | 1 | 0.333 | 1.14 | 0.82 |
| Sc9–H37 | 1.964 | 1 | 0.333 | 1.14 | 0.82 |
| Sc4–H16 | 1.967 | 1 | 0.331 | 1.14 | 0.83 |
| Sc9–H16 | 1.968 | 1 | 0.331 | 1.14 | 0.83 |
| Sc1–H20 | 1.972 | 1 | 0.320 | 1.14 | 0.83 |
| Sc6–H17 | 1.972 | 1 | 0.320 | 1.14 | 0.83 |
| Sc2–H7 | 1.988 | 1 | 0.315 | 1.15 | 0.83 |
| Sc7–H38 | 1.989 | 1 | 0.314 | 1.15 | 0.84 |
| Sc1–H7 | 1.990 | 1 | 0.313 | 1.15 | 0.84 |
| Sc6–H7 | 1.990 | 1 | 0.313 | 1.15 | 0.84 |
| Sc1–H38 | 1.991 | 1 | 0.313 | 1.15 | 0.84 |
| Sc6–H38 | 1.991 | 1 | 0.313 | 1.15 | 0.84 |
| Sc8–H23 | 2.000 | 1 | 0.310 | 1.16 | 0.84 |
| Sc3–H24 | 2.001 | 1 | 0.308 | 1.16 | 0.84 |
| Sc3–H3 | 2.007 | 1 | 0.329 | 1.16 | 0.84 |
| Sc3–H2 | 2.009 | 1 | 0.328 | 1.17 | 0.84 |
| Sc3–H33 | 2.013 | 1 | 0.302 | 1.17 | 0.85 |
| Sc8–H15 | 2.014 | 1 | 0.301 | 1.17 | 0.85 |
| Sc8–H3 | 2.015 | 1 | 0.324 | 1.17 | 0.85 |
| Sc8–H2 | 2.019 | 1 | 0.322 | 1.17 | 0.85 |
| Sc5–H12 | 2.020 | 1 | 0.296 | 1.17 | 0.85 |
| Sc5–H24 | 2.021 | 1 | 0.302 | 1.17 | 0.85 |
| Sc10–H36 | 2.021 | 1 | 0.295 | 1.17 | 0.85 |
| Sc10–H24 | 2.022 | 1 | 0.301 | 1.17 | 0.85 |
| Sc10–H23 | 2.023 | 1 | 0.301 | 1.17 | 0.85 |
| Sc5–H23 | 2.026 | 1 | 0.299 | 1.18 | 0.85 |
| Sc10–H5 | 2.030 | 1 | 0.284 | 1.18 | 0.85 |
| Sc5–H32 | 2.031 | 1 | 0.282 | 1.18 | 0.85 |
| Sc5–H33 | 2.038 | 1 | 0.293 | 1.16 | 0.88 |
| Sc10–H33 | 2.038 | 1 | 0.293 | 1.16 | 0.88 |
| Sc5–H15 | 2.040 | 1 | 0.292 | 1.16 | 0.88 |
| Sc10–H15 | 2.043 | 1 | 0.290 | 1.16 | 0.88 |
| Sc2–H18 | 2.071 | 1 | 0.258 | 1.18 | 0.89 |
| Sc7–H8 | 2.071 | 1 | 0.258 | 1.18 | 0.89 |
| Sc4–H5 | 2.076 | 1 | 0.256 | 1.18 | 0.89 |
| Sc9–H32 | 2.076 | 1 | 0.256 | 1.18 | 0.89 |
| Sc1–H39 | 2.082 | 1 | 0.264 | 1.19 | 0.90 |
| Sc6–H28 | 2.082 | 1 | 0.263 | 1.19 | 0.90 |
| Sc2–H28 | 2.087 | 1 | 0.265 | 1.19 | 0.90 |
| Sc7–H28 | 2.087 | 1 | 0.265 | 1.19 | 0.90 |
| Sc2–H39 | 2.088 | 1 | 0.264 | 1.19 | 0.90 |
| Sc7–H39 | 2.088 | 1 | 0.264 | 1.19 | 0.90 |
| Sc9–H8 | 2.107 | 1 | 0.239 | 1.20 | 0.91 |
| Sc1–H18 | 2.108 | 1 | 0.238 | 1.20 | 0.91 |
| Sc4–H18 | 2.108 | 1 | 0.239 | 1.20 | 0.91 |
| Sc6–H8 | 2.108 | 1 | 0.238 | 1.20 | 0.91 |
| Sc3–H12 | 2.110 | 1 | 0.241 | 1.20 | 0.91 |
| Sc6–H18 | 2.110 | 1 | 0.237 | 1.20 | 0.91 |
| Sc3–H36 | 2.111 | 1 | 0.241 | 1.20 | 0.91 |
| Sc1–H8 | 2.112 | 1 | 0.236 | 1.20 | 0.91 |
| Sc8–H36 | 2.114 | 1 | 0.239 | 1.20 | 0.91 |
| Sc8–H12 | 2.117 | 1 | 0.238 | 1.21 | 0.91 |
| Sc3–H5 | 2.132 | 1 | 0.227 | 1.22 | 0.92 |
| Sc3–H32 | 2.133 | 1 | 0.226 | 1.22 | 0.92 |
| Sc8–H5 | 2.134 | 1 | 0.226 | 1.22 | 0.92 |
| Sc8–H32 | 2.138 | 1 | 0.224 | 1.20 | 0.94 |
| Sc7–H10 | 2.191 | 1 | 0.195 | 1.25 | 0.94 |
| Sc2–H31 | 2.195 | 1 | 0.193 | 1.25 | 0.94 |
| Sc9–H12 | 2.281 | 1 | 0.165 | 1.25 | 1.03 |
| Sc5–H1 | 2.284 | 1 | 0.150 | 1.26 | 1.03 |
| Sc4–H36 | 2.285 | 1 | 0.164 | 1.26 | 1.03 |
| Sc5–H21 | 2.289 | 1 | 0.150 | 1.26 | 1.03 |
| Sc10–H22 | 2.292 | 1 | 0.147 | 1.26 | 1.03 |
| Sc10–H42 | 2.297 | 1 | 0.147 | 1.26 | 1.03 |
| Sb1–Sb3 | 3.253 | 1 | 0.208 | 1.63 | 1.63 |
| Sb2–Sb4 | 3.270 | 1 | 0.195 | 1.64 | 1.64 |
| Sb2–Sb4 | 3.281 | 1 | 0.193 | 1.64 | 1.64 |
| Sb1–Sb3 | 3.298 | 1 | 0.194 | 1.65 | 1.65 |
| Sc5–Sb4 | 3.075 | 1 | 0.170 | 1.32 | 1.75 |
| Sc5–Sb2 | 3.077 | 1 | 0.169 | 1.32 | 1.75 |
| Sc10–Sb2 | 3.079 | 1 | 0.169 | 1.32 | 1.76 |
| Sc10–Sb4 | 3.080 | 1 | 0.169 | 1.32 | 1.76 |
| Sc6–Sb1 | 3.082 | 1 | 0.188 | 1.33 | 1.76 |
| Sc6–Sb3 | 3.083 | 1 | 0.188 | 1.33 | 1.76 |
| Sc1–Sb3 | 3.084 | 1 | 0.187 | 1.33 | 1.76 |
| Sc4–Sb4 | 3.094 | 1 | 0.171 | 1.33 | 1.76 |
| Sc4–Sb2 | 3.094 | 1 | 0.172 | 1.33 | 1.76 |
| Sc9–Sb4 | 3.094 | 1 | 0.172 | 1.33 | 1.76 |
| Sc1–Sb1 | 3.095 | 1 | 0.184 | 1.33 | 1.76 |
| Sc9–Sb2 | 3.095 | 1 | 0.171 | 1.33 | 1.76 |
| Sc7–Sb2 | 3.109 | 1 | 0.155 | 1.31 | 1.80 |
| Sc7–Sb4 | 3.110 | 1 | 0.155 | 1.31 | 1.80 |
| Sc2–Sb4 | 3.113 | 1 | 0.154 | 1.31 | 1.81 |
| Sc2–Sb2 | 3.113 | 1 | 0.154 | 1.31 | 1.81 |

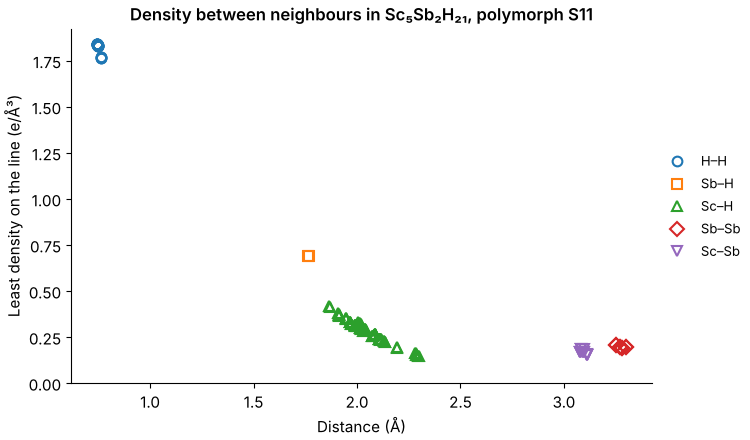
The least electron density on the straight line between each pair of neighbours, against their distance.

This is the density in e/Å³ along the densest contact of each pair of elements, against the share of the way from the first atom to the second.

| Share | H–H, 0.74 Å | Sb–H, 1.76 Å | Sc–H, 1.87 Å | Sb–Sb, 3.25 Å | Sc–Sb, 3.08 Å |
| --- | --- | --- | --- | --- | --- |
| 0.15 | 2.39 | 49.6 | 14.7 | 13.6 | 6.26 |
| 0.20 | 2.23 | 29.1 | 7.87 | 3.9 | 3.09 |
| 0.25 | 2.09 | 18.8 | 6 | 1.29 | 1.26 |
| 0.30 | 1.99 | 10.1 | 4.03 | 0.608 | 0.517 |
| 0.35 | 1.92 | 5.03 | 2.46 | 0.379 | 0.265 |
| 0.40 | 1.88 | 2.58 | 1.45 | 0.274 | 0.195 |
| 0.45 | 1.85 | 1.47 | 0.865 | 0.224 | 0.192 |
| 0.50 | 1.84 | 0.976 | 0.569 | 0.208 | 0.22 |
| 0.55 | 1.85 | 0.771 | 0.445 | 0.223 | 0.271 |
| 0.60 | 1.87 | 0.694 | 0.417 | 0.273 | 0.351 |
| 0.65 | 1.91 | 0.7 | 0.451 | 0.378 | 0.483 |
| 0.70 | 1.98 | 0.752 | 0.535 | 0.609 | 0.778 |
| 0.75 | 2.08 | 0.857 | 0.675 | 1.29 | 1.68 |
| 0.80 | 2.2 | 1.01 | 0.885 | 3.9 | 5.07 |
| 0.85 | 2.36 | 1.24 | 1.18 | 13.6 | 16.3 |

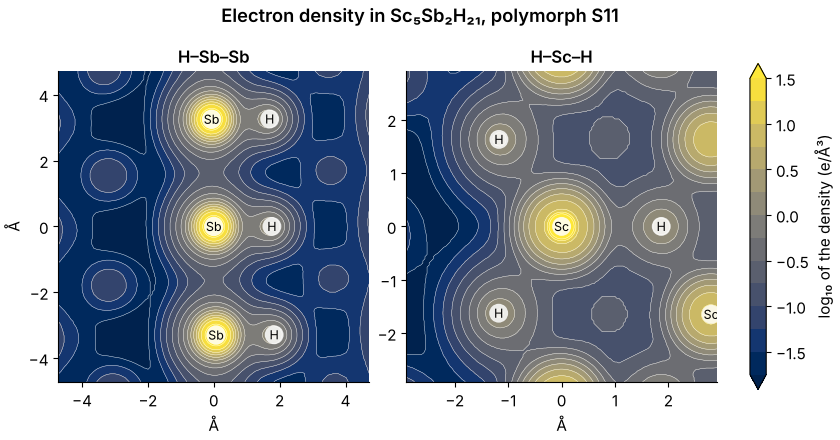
The density of all electrons in planes through H–Sb–Sb and H–Sc–H, with contours a quarter of a decade apart. Atoms within 0.35 Å of a plane are labelled.

The electron localisation function, ELF, is near 1 where electrons pair, 0.5 in a uniform gas, and near 0 between closed shells. It was found from the smooth valence orbitals on a grid of 36×40×108 points, so it is only qualitative near a nucleus, and means nothing inside the cores. These are its values along the same lines.

| Share | H–H | Sb–H | Sc–H | Sb–Sb | Sc–Sb |
| --- | --- | --- | --- | --- | --- |
| 0.25 | 1.00 | 0.02 | 0.85 | 0.40 | 0.70 |
| 0.30 | 1.00 | 0.07 | 0.85 | 0.45 | 0.35 |
| 0.35 | 1.00 | 0.14 | 0.79 | 0.47 | 0.14 |
| 0.40 | 1.00 | 0.24 | 0.64 | 0.53 | 0.15 |
| 0.45 | 1.00 | 0.33 | 0.43 | 0.54 | 0.38 |
| 0.50 | 1.00 | 0.40 | 0.23 | 0.51 | 0.64 |
| 0.55 | 1.00 | 0.46 | 0.17 | 0.54 | 0.71 |
| 0.60 | 1.00 | 0.58 | 0.30 | 0.52 | 0.64 |
| 0.65 | 1.00 | 0.73 | 0.57 | 0.47 | 0.54 |
| 0.70 | 1.00 | 0.86 | 0.82 | 0.45 | 0.50 |
| 0.75 | 1.00 | 0.95 | 0.96 | 0.40 | 0.39 |

| Pair | Mean ELF where the density is least |
| --- | --- |
| H–H | 1.00 |
| Sb–H | 0.63 |
| Sc–H | 0.17 |
| Sb–Sb | 0.44 |
| Sc–Sb | 0.20 |

Its maxima above 0.6 that lie over 0.45 Å from every nucleus mark bonding pairs, lone pairs, or the closed outer shell of an anion or a cation. One this close to a heavy atom can lie inside its core. In a void with almost no density the function is unreliable. Those over 0.5 Å beyond the nearest atom's covalent radius aren't listed. This is the highest beside each site.

| Nearest site | ELF | Fractional position | Distance (Å) | Next nearest | Its distance (Å) |
| --- | --- | --- | --- | --- | --- |
| H34 | 1.00 | 0.472 0.575 0.852 | 0.48 | H19 | 0.52 |
| H14 | 1.00 | 0.222 0.875 0.778 | 0.47 | H6 | 0.84 |
| H19 | 1.00 | 0.417 0.550 0.833 | 0.58 | H34 | 0.84 |
| H6 | 1.00 | 0.167 0.850 0.759 | 0.57 | H14 | 0.67 |
| H9 | 1.00 | 0.944 0.300 0.778 | 0.56 | H4 | 0.60 |
| H4 | 1.00 | 0.944 0.375 0.750 | 0.50 | H9 | 0.55 |

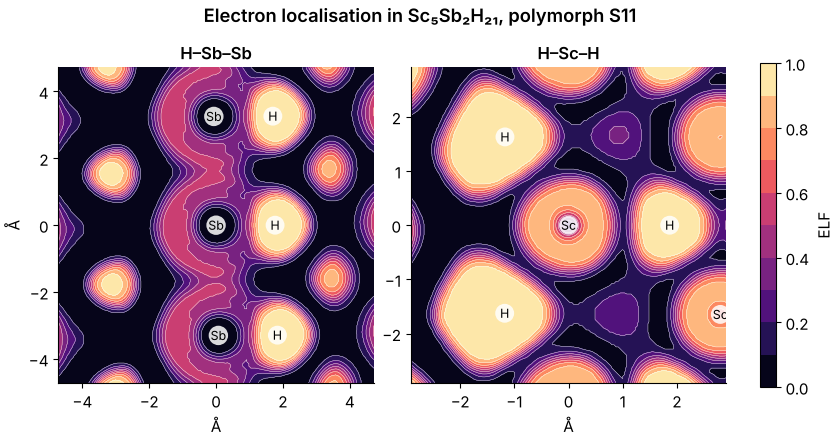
The electron localisation function of the valence electrons in planes through H–Sb–Sb and H–Sc–H. Atoms within 0.35 Å of a plane are labelled, and values inside their cores mean nothing. Any specks or ragged edges where the density is low are numerical noise.

VASP averages an electron's electrostatic energy in the smooth density over a small sphere round each nucleus. Between atoms of one element, a lower energy tends to bind the core electrons more tightly. It isn't a core level, which also feels exchange and correlation, and the true shape of the atom's own shells inside its sphere. So calculated core levels can split by more or less. These are VASP's values in eV, with the atoms in order of atomic number.

```
 average (electrostatic) potential at core
       1 -36.0437       2 -32.5922       3 -32.6300       4 -34.6324       5 -34.1786
       6 -34.5428       7 -33.8736       8 -34.0319       9 -34.6050      10 -34.5241
      11 -34.4131      12 -33.9312      13 -34.3949      14 -34.5332      15 -33.7810
      16 -34.0398      17 -33.9807      18 -34.0345      19 -34.3851      20 -33.9795
      21 -36.0362      22 -36.0483      23 -33.8379      24 -33.8595      25 -34.7405
      26 -34.3917      27 -34.3847      28 -33.2660      29 -34.3401      30 -34.7833
      31 -34.5223      32 -34.1663      33 -33.7752      34 -34.3805      35 -34.3895
      36 -33.9301      37 -34.0563      38 -33.8702      39 -33.2634      40 -34.3925
      41 -34.3411      42 -36.0408      43-105.5699      44-105.9937      45-105.7888
      46-105.9765      47-106.2283      48-105.5514      49-105.9869      50-105.8376
      51-105.9748      52-106.2377      53 -89.6320      54 -89.6972      55 -89.6265
      56 -89.6977
```

| Site | Energy at the core (eV) | Below the element's mean (eV) | Madelung potential of the Bader charges (V) | Of the nominal charges (V) |
| --- | --- | --- | --- | --- |
| Sc1 | -105.570 | -0.34 | -14.39 | +41.05 |
| Sc2 | -105.994 | +0.08 | -15.52 | +41.78 |
| Sc3 | -105.789 | -0.13 | -16.63 | -27.22 |
| Sc4 | -105.977 | +0.06 | -14.97 | +46.62 |
| Sc5 | -106.228 | +0.31 | -14.61 | -10.79 |
| Sc6 | -105.551 | -0.36 | -14.37 | +41.19 |
| Sc7 | -105.987 | +0.07 | -15.52 | +41.80 |
| Sc8 | -105.838 | -0.08 | -16.62 | -28.20 |
| Sc9 | -105.975 | +0.06 | -14.98 | +46.61 |
| Sc10 | -106.238 | +0.32 | -14.60 | -10.67 |
| Sb1 | -89.632 | -0.03 | -1.20 | -11.18 |
| Sb2 | -89.697 | +0.03 | +9.61 | +61.52 |
| Sb3 | -89.626 | -0.04 | -1.20 | -11.13 |
| Sb4 | -89.698 | +0.03 | +9.62 | +61.49 |
| H1 | -36.044 | +1.76 | -0.57 | -63.88 |
| H2 | -32.592 | -1.69 | +8.23 | -24.32 |
| H3 | -32.630 | -1.65 | +8.21 | -24.75 |
| H4 | -34.632 | +0.35 | -2.73 | -92.26 |
| H5 | -34.179 | -0.11 | +11.82 | +50.04 |
| H6 | -34.543 | +0.26 | -2.74 | -98.23 |
| H7 | -33.874 | -0.41 | +11.84 | +91.64 |
| H8 | -34.032 | -0.25 | +11.98 | +96.40 |
| H9 | -34.605 | +0.32 | – | -95.70 |
| H10 | -34.524 | +0.24 | +1.82 | +32.52 |
| H11 | -34.413 | +0.13 | +11.96 | +75.25 |
| H12 | -33.931 | -0.35 | +10.81 | +46.95 |
| H13 | -34.395 | +0.11 | -3.42 | -83.18 |
| H14 | -34.533 | +0.25 | -3.12 | -98.63 |
| H15 | -33.781 | -0.50 | +10.68 | +6.27 |
| H16 | -34.040 | -0.24 | +11.57 | +98.59 |
| H17 | -33.981 | -0.30 | +11.51 | +83.71 |
| H18 | -34.035 | -0.25 | +11.99 | +96.37 |
| H19 | -34.385 | +0.10 | -2.83 | -94.06 |
| H20 | -33.980 | -0.30 | +11.51 | +83.46 |
| H21 | -36.036 | +1.75 | -0.79 | -63.54 |
| H22 | -36.048 | +1.76 | -0.64 | -63.14 |
| H23 | -33.838 | -0.45 | +10.72 | +7.01 |
| H24 | -33.859 | -0.42 | +10.71 | +7.41 |
| H25 | -34.740 | +0.46 | -3.14 | -95.94 |
| H26 | -34.392 | +0.11 | +11.90 | +74.86 |
| H27 | -34.385 | +0.10 | -3.85 | -48.57 |
| H28 | -33.266 | -1.02 | +9.40 | +67.68 |
| H29 | -34.340 | +0.06 | -3.77 | -49.35 |
| H30 | -34.783 | +0.50 | -2.28 | -89.90 |
| H31 | -34.522 | +0.24 | +1.80 | +32.51 |
| H32 | -34.166 | -0.12 | +11.77 | +49.97 |
| H33 | -33.775 | -0.51 | +10.70 | +7.77 |
| H34 | -34.380 | +0.10 | -3.79 | -83.24 |
| H35 | -34.389 | +0.11 | -3.38 | -54.33 |
| H36 | -33.930 | -0.35 | +10.82 | +46.98 |
| H37 | -34.056 | -0.23 | +11.62 | +98.66 |
| H38 | -33.870 | -0.41 | +11.83 | +91.68 |
| H39 | -33.263 | -1.02 | +9.41 | +67.59 |
| H40 | -34.392 | +0.11 | -3.19 | -91.82 |
| H41 | -34.341 | +0.06 | -3.47 | -55.78 |
| H42 | -36.041 | +1.76 | -0.71 | -63.63 |

The Madelung potentials are Ewald sums over point charges at the other nuclei. A higher one binds electrons more tightly, but it leaves out the atom's own charge and the shapes of its neighbours, so it need not follow small shifts. Their energy, E = ½ Σ qV, is -3.89 eV per atom with the Bader charges and 8.66 with the nominal ones.
